# Phonon polaritons: CaAlSClO, polymorph S2

The nominal charges in CaAlSClO are Ca +2, Al +3, S -2, Cl -1 and O -2.

The modes are from r²SCAN+rVV10, and the response to a field from r²SCAN, in our DFT code.

Light and a polar vibration of the same frequency mix into a phonon polariton. Its wave vector is k = 2πν√ε(ν), where ε(ν) is ε∞ plus each mode's S/(ν₀² − ν²). The strengths S follow from the Born charges and the modes, and are printed in the log of the infrared spectrum.

With ε∞ of 3.252, 3.198 and 3.131 along x, y and z, and without damping, these give the following. A dash marks a negative permittivity, at which no wave travels. Only the diagonal is used, which is approximate in a crystal of this low symmetry.

| cm⁻¹ | ε xx | ε yy | ε zz | k/2π along x, y, z's fields (cm⁻¹) |
| --- | --- | --- | --- | --- |
| 15.4 | 7.87 | 7.37 | 7.09 | 43 42 41 |
| 30.4 | 8.40 | 7.59 | 7.36 | 88 84 82 |
| 45.4 | 7.04 | 7.78 | 7.56 | 120 127 125 |
| 60.4 | 3.78 | 5.02 | 8.17 | 117 135 173 |
| 75.4 | 9.33 | -0.20 | -0.13 | 230 – – |
| 90.4 | 7.94 | 7.25 | 8.47 | 255 243 263 |
| 105.4 | 6.76 | 4.05 | 1.16 | 274 212 113 |
| 120.4 | 7.89 | 7.35 | 6.76 | 338 326 313 |
| 135.4 | -0.71 | 8.72 | 10.17 | – 400 432 |
| 150.4 | 6.22 | 6.22 | 5.01 | 375 375 337 |
| 165.4 | 9.21 | 6.57 | 5.35 | 502 424 383 |
| 180.4 | 10.75 | 8.50 | 7.80 | 592 526 504 |
| 195.4 | 10.71 | 25.30 | 14.67 | 639 983 748 |
| 210.4 | 1.60 | -23.76 | -85.50 | 266 – – |
| 225.4 | 12.69 | 10.96 | 10.59 | 803 746 733 |
| 240.4 | -24.11 | 5.48 | -22.74 | – 563 – |
| 255.4 | -6.79 | -4.98 | 2.17 | – – 376 |
| 270.4 | 4.31 | -2.14 | -6.99 | 562 – – |
| 285.4 | -6.05 | 1.71 | -3.18 | – 373 – |
| 300.4 | -9.65 | -1.43 | -0.88 | – – – |
| 315.4 | 1.37 | 1.03 | 0.84 | 369 321 290 |
| 330.4 | 19.56 | 22.95 | 2.43 | 1461 1583 515 |
| 345.4 | -21.35 | 3.46 | 1.81 | – 643 465 |
| 360.4 | 0.96 | 1.88 | 2.22 | 353 494 537 |
| 375.4 | 1.71 | 1.64 | 2.48 | 491 480 592 |
| 390.4 | 2.12 | 2.09 | 2.79 | 568 564 652 |
| 405.4 | 2.45 | 2.56 | 3.10 | 634 649 714 |
| 420.4 | 2.72 | 2.84 | 3.38 | 693 709 773 |
| 435.4 | 2.91 | 3.03 | 3.99 | 743 757 870 |
| 450.4 | 3.58 | 3.34 | 4.57 | 852 823 962 |
| 465.4 | 3.50 | 3.75 | 18.72 | 871 901 2014 |
| 480.4 | 3.56 | 3.57 | 1.55 | 907 907 597 |
| 495.4 | 4.08 | 4.12 | 2.66 | 1000 1006 808 |
| 510.4 | 3.01 | 3.20 | 3.05 | 885 913 892 |
| 525.4 | 3.56 | 3.68 | 3.53 | 991 1008 987 |
| 540.4 | 3.87 | 3.96 | 4.47 | 1064 1075 1142 |
| 555.4 | 3.96 | 4.25 | -19.17 | 1105 1145 – |
| 570.4 | 4.38 | 4.36 | 0.62 | 1194 1191 449 |
| 585.4 | 4.58 | 4.75 | 3.10 | 1253 1276 1031 |
| 600.4 | 5.37 | 5.71 | 0.62 | 1391 1434 474 |
| 615.4 | 5.66 | 5.87 | 2.80 | 1464 1491 1031 |
| 630.4 | 7.53 | 8.53 | 3.24 | 1730 1841 1135 |
| 645.4 | 24.76 | 56.70 | 3.97 | 3211 4860 1287 |
| 660.4 | -1.10 | -2.64 | 3.83 | – – 1293 |
| 675.4 | -11.98 | 2.82 | 5.11 | – 1135 1527 |
| 690.4 | -0.01 | -0.93 | 5.77 | – – 1659 |
| 705.4 | -25.50 | -10.14 | -2.04 | – – – |
| 720.4 | -0.16 | -1.53 | 0.95 | – – 704 |
| 735.4 | -0.44 | 0.26 | 2.90 | – 372 1251 |
| 750.4 | 1.57 | 1.28 | 4.46 | 941 847 1585 |
| 765.4 | 1.94 | 1.27 | 13.42 | 1066 862 2804 |
| 780.4 | 0.83 | 1.69 | 3.41 | 709 1016 1441 |
| 795.4 | 1.46 | 0.86 | 11.30 | 960 739 2674 |
| 810.4 | 1.77 | 1.72 | -4.50 | 1079 1064 – |
| 825.4 | 1.96 | 1.93 | -0.46 | 1155 1147 – |
| 840.4 | 2.09 | 2.06 | 0.64 | 1215 1208 675 |
| 855.4 | 2.19 | 2.17 | 1.19 | 1267 1259 933 |
| 870.4 | 2.28 | 2.25 | 1.52 | 1314 1306 1073 |
| 885.4 | 2.35 | 2.32 | 1.75 | 1358 1349 1170 |
| 900.4 | 2.41 | 2.38 | 1.91 | 1399 1390 1245 |
| 915.4 | 2.47 | 2.44 | 2.04 | 1438 1429 1308 |
| 930.4 | 2.51 | 2.48 | 2.14 | 1475 1466 1362 |
| 945.4 | 2.56 | 2.53 | 2.23 | 1512 1502 1411 |
| 960.4 | 2.59 | 2.56 | 2.30 | 1547 1537 1456 |
| 975.4 | 2.63 | 2.60 | 2.36 | 1582 1572 1498 |
| 990.4 | 2.66 | 2.63 | 2.41 | 1615 1605 1537 |
| 1005.4 | 2.69 | 2.65 | 2.45 | 1649 1638 1575 |
| 1020.4 | 2.71 | 2.68 | 2.49 | 1681 1670 1612 |
| 1035.4 | 2.74 | 2.70 | 2.53 | 1713 1702 1647 |

Where some of the whole tensor's principal values are negative and others positive the crystal is hyperbolic, and guides light on cones. These are the ranges over which the number of negative values stays the same, leaving out those narrower than 3 cm⁻¹:

| From (cm⁻¹) | To (cm⁻¹) | Signs |
| --- | --- | --- |
| 271 | 277 | two negative |
| 279 | 283 | two negative |
| 286 | 289 | one principal value negative |
| 292 | 295 | two negative |
| 295 | 299 | one principal value negative |
| 299 | 306 | two negative |
| 310 | 316 | one principal value negative |
| 326 | 330 | one principal value negative |
| 350 | 354 | one principal value negative |
| 468 | 474 | one principal value negative |
| 647 | 652 | one principal value negative |
| 655 | 661 | two negative |
| 661 | 665 | one principal value negative |
| 673 | 679 | one principal value negative |
| 679 | 687 | one principal value negative |
| 688 | 692 | one principal value negative |
| 697 | 702 | one principal value negative |
| 705 | 719 | two negative |
| 722 | 730 | one principal value negative |
| 769 | 773 | one principal value negative |
| 801 | 830 | one principal value negative |

A flat face binds a surface polariton near where ε rises through −1, and a small sphere resonates where it rises through −2. Taking each axis as if it were isotropic, and leaving out crossings that lie within 1 cm⁻¹ of a mode with strength along that axis:

| Axis | ε = −1 (cm⁻¹) | ε = −2 (cm⁻¹) |
| --- | --- | --- |
| x | 132, 220, 242, 276, 280, 295, 305, 312, 329, 332, 348, 351, 503, 648, 660, 670, 685, 690, 694, 698, 715, 776 | 220, 242, 275, 294, 303, 311, 328, 351, 648, 660, 683, 689, 693, 698, 712, 775 |
| y | 84, 132, 170, 190, 201, 267, 292, 301, 313, 328, 342, 650, 663, 690, 694, 718, 722 | 169, 267, 272, 312, 328, 342, 650, 661, 690, 694, 715 |
| z | 212, 220, 244, 268, 276, 297, 473, 557, 561, 569, 599, 699, 821 | 212, 220, 268, 276, 287, 293, 471, 556, 569, 599, 699, 816 |

With a break of under 0.5 cm⁻¹ taken as none, the widest band in which ε is under −1 is 672.5–684.7 cm⁻¹ along x, 701.8–717.6 cm⁻¹ along y and 800.5–821.4 cm⁻¹ along z. Such a band can end within 1 cm⁻¹ of a mode, and so at a crossing that the table leaves out.

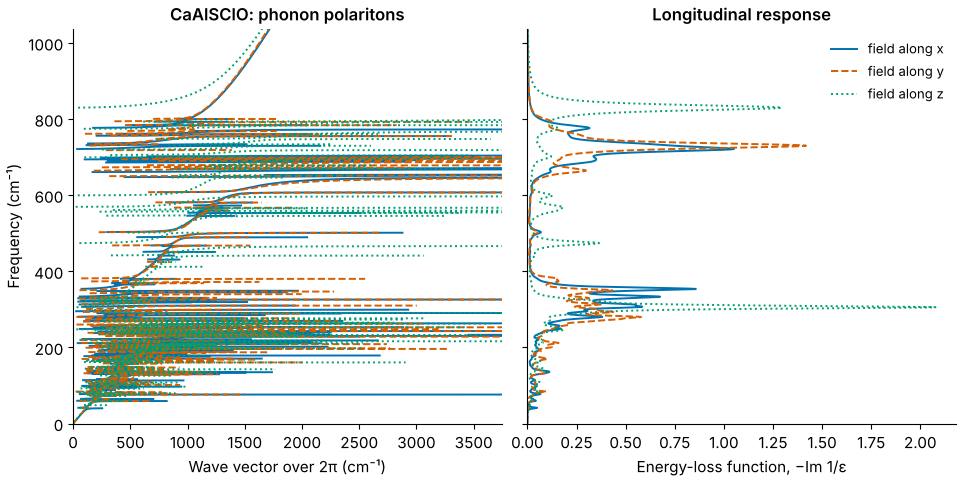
Left: the dispersion of light in polymorph S2 of CaAlSClO, without damping, for a field along each Cartesian axis. No wave travels where a curve is missing. Right: the energy-loss function with the assumed widths, which peaks at the longitudinal frequencies.

The widest ranges over which it is hyperbolic without a break, on a grid with steps of 0.17 cm⁻¹, are 801–830, 697–719 and 673–687 cm⁻¹.
